# Isotope shifts of the vibrations: Na15TaVSbO15, polymorph F1

The nominal charges in Na15TaVSbO15 are Na +1, Ta +5, V +5, Sb +5 and O -2.

The state of this polymorph that was run is F1-1.

The modes are from r²SCAN+rVV10, in our DFT code.

Changing an isotope changes the masses and leaves the force constants alone, so the shifts show which atoms each line belongs to. The dynamical matrix was built again from the force constants that were calculated for the vibrations at Γ, with each of the elements below in turn given another mass, and modes were paired by the overlap of their eigenvectors. A star marks a pair whose squared overlap is under 0.7, where the new mass mixes neighbouring modes and the shift means little. The masses are physical constants.

| Element | Usual mass (amu) | Substituted mass (amu) |
| --- | --- | --- |
| O | 15.999 | 17.999 |
| Sb | 121.760 | 122.904 |

| cm⁻¹ | Symmetry | O's share (%), and shift with ¹⁸O (cm⁻¹) | Sb's share (%), and shift with ¹²³Sb (cm⁻¹) |
| --- | --- | --- | --- |
| 76.5 | A′ | 46, -2.14 | 1, 0.00 |
| 84.2 | A″ | 66, -3.29 | 0, 0.00 |
| 94.7 | A′ | 21, -1.19 | 19, -0.09 |
| 96.4 | A″ | 17, -1.01 | 12, -0.05 |
| 103.7 | A′ | 18, -1.18 | 16, -0.08 |
| 109.9 | A″ | 8, -0.62 | 0, 0.00 |
| 123.5 | A″ | 28, -2.11 | 1, 0.00 |
| 125.8 | A′ | 44, -3.49 | 2, -0.01 |
| 129.2 | A″ | 17, -1.40 | 3, -0.02 |
| 133.9 | A″ | 20, -1.70 | 0, 0.00 |
| 135.7 | A′ | 17, -1.49 | 4, -0.02 |
| 149.6 | A′ | 10, -1.00 | 2, -0.01 |
| 154.1 | A′ | 32, -2.94 | 2, -0.01 |
| 157.8 | A″ | 12, -1.35 | 3, -0.02 |
| 158.9 | A″ | 17, -1.74 | 4, -0.03 |
| 160.2 | A′ | 18, -1.69 | 11, -0.08 |
| 165.8 | A″ | 25, -2.54 | 0, 0.00 |
| 171.5 | A′ | 10, -1.19 | 5, -0.04 |
| 174.1 | A′ | 8, -0.84 | 14, -0.11 |
| 174.4 | A″ | 11, -1.28 | 2, -0.01 |
| 181.3 | A′ | 15, -1.63 | 1, -0.01 |
| 181.4 | A″ | 33, -3.69 | 14, -0.12 |
| 182.6 | A′ | 5, -0.53 | 7, -0.06 |
| 186.2 | A″ | 24, -3.14 | 3, -0.03 |
| 189.5 | A′ | 12, -1.54 | 0, 0.00 |
| 190.5 | A″ | 13, -1.39 | 4, -0.03 |
| 197.2 | A″ | 16, -1.72 | 1, -0.01 |
| 201.2 | A′ | 21, -2.70 | 0, 0.00 |
| 205.8 | A′ | 9, -1.00 | 3, -0.03 |
| 207.6 | A″ | 32, -4.19 | 0, 0.00 |
| 211.5 | A″ | 15, -1.62 | 0, 0.00 |
| 212.6 | A′ | 15, -1.83 | 5, -0.05 |
| 218.4 | A′ | 20, -2.55 | 2, -0.02 |
| 220.3 | A″ | 11, -1.59 | 0, 0.00 |
| 222.5 | A′ | 8, -0.89 | 1, -0.01 |
| 227.3 | A″ | 24, -3.26 | 0, 0.00 |
| 230.2 | A′ | 8, -1.16 | 0, 0.00 |
| 237.4 | A′ | 21, -3.06 | 0, 0.00 |
| 240.8 | A″ | 37, -5.64 | 3, -0.04 |
| 243.5 | A″ | 17, -2.60 | 2, -0.02 |
| 243.5 | A′ | 17, -2.40 | 3, -0.03 |
| 247.9 | A′ | 7, -1.09 | 4, -0.04 |
| 252.5 | A″ | 21, -4.15 | 0, 0.00 |
| 254.3 | A″ | 22, -3.22 | 0, 0.00 |
| 258.1 | A′ | 15, -2.23 | 2, -0.02 |
| 262.9 | A″ | 27, -4.41 | 5, -0.06 |
| 268.6 | A″ | 45, -5.80 | 0, 0.00 |
| 269.5 | A′ | 26, -4.42 | 1, -0.01 |
| 271.2 | A″ | 17, -2.56 | 0, 0.00 |
| 271.3 | A′ | 8, -1.34 | 3, -0.04 |
| 279.4 | A′ | 12, -1.86 | 8, -0.10 |
| 282.6 | A′ | 15, -2.39 | 3, -0.04 |
| 286.9 | A″ | 30, -4.91 | 7, -0.09 |
| 289.3 | A′ | 8, -1.58 | 1, -0.02 |
| 297.0 | A″ | 27, -4.37 | 3, -0.04 |
| 298.7 | A′ | 28, -6.10 | 1, -0.02 |
| 309.2 | A′ | 31, -4.80 | 1, -0.01 |
| 313.6 | A″ | 55, -9.44 | 0, 0.00 |
| 321.4 | A′ | 23, -3.98 | 9, -0.13 |
| 330.3 | A″ | 78, -14.57 | 0, 0.00 |
| 335.0 | A″ | 91, -16.97 | 0, 0.00 |
| 335.6 | A′ | 87, -16.48 | 0, 0.00 |
| 343.1 | A″ | 80, -15.30 | 1, -0.01 |
| 350.6 | A′ | 81, -15.76 | 0, 0.00 |
| 356.1 | A″ | 84, -16.95 | 0, 0.00 |
| 369.3 | A″ | 83, -16.95 | 0, -0.01 |
| 377.2 | A′ | 74, -16.12 | 5, -0.09 |
| 380.7 | A′ | 85, -17.98 | 1, -0.02 |
| 386.0 | A″ | 85, -18.76 | 1, -0.03 |
| 392.8 | A′ | 82, -18.25 | 3, -0.05 |
| 396.5 | A″ | 83, -18.43 | 0, 0.00 |
| 405.3 | A′ | 85, -19.57 | 3, -0.05 |
| 407.9 | A″ | 81, -18.69 | 1, -0.02 |
| 410.5 | A′ | 80, -18.64 | 7, -0.13 |
| 416.0 | A′ | 80, -18.72 | 4, -0.08 |
| 433.3 | A″ | 90, -22.10 | 2, -0.04 |
| 446.2 | A′ | 85, -22.00 | 6, -0.13 |
| 449.6 | A′ | 91, -22.97 | 1, -0.01 |
| 449.7 | A″ | 93, -23.88 | 4, -0.08 |
| 454.9 | A′ | 91, -23.32 | 1, -0.02 |
| 462.5 | A″ | 91, -23.91 | 3, -0.06 |
| 488.0 | A′ | 95, -26.59 | 1, -0.03 |
| 489.8 | A′ | 93, -25.91 | 0, 0.00 |
| 510.5 | A′ | 96, -27.85 | 2, -0.05 |
| 512.0 | A″ | 95, -27.70 | 3, -0.07 |
| 535.1 | A′ | 91, -27.79 | 2, -0.05 |
| 538.9 | A″ | 93, -28.76 | 0, 0.00 |
| 565.0 | A″ | 92, -29.38 | 3, -0.08 |
| 578.7 | A′ | 89, -29.16 | 9, -0.24 |
| 609.9 | A′ | 98, -34.05 | 0, -0.01 |
| 659.1 | A′ | 92, -34.70 | 0, 0.00 |
| 774.3 | A′ | 96, -42.50 | 0, 0.00 |
| 792.9 | A′ | 69, -32.59 | 0, 0.00 |
| 819.9 | A″ | 66, -30.66 | 0, 0.00 |
| 825.4 | A′ | 81, -38.08 | 0, 0.00 |
| 851.3 | A′ | 79, -36.52 | 0, 0.00 |

For a small change of mass, or a mode that the element dominates, and unless the mode mixes with a near one of its own symmetry, a shift is close to ω[√(1 − s(1 − m/m′)) − 1], where m and m′ are the two masses and s is the element's share of the kinetic energy. That is exact for a diatomic molecule, and for any mode to first order in the change of mass. For the mode at 774 cm⁻¹ (A′) with ¹⁸O that is 774.3 × [√(1 − 0.960 × 0.1111) − 1] = -42.46 cm⁻¹, against -42.50 from the whole matrix. The shifts are harmonic, and leave out the change of volume and the disorder of a mixture of isotopes.

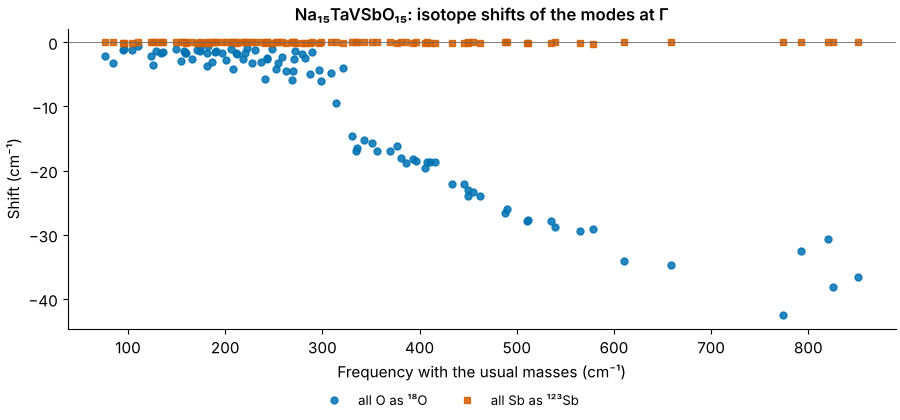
How far each real mode at Γ of polymorph F1 of Na15TaVSbO15 moves when all atoms of one element are given another isotope's mass.
